# The melt: density, structure, diffusion, conductivity and viscosity: K12Mg4Zn3Sn5F36, polymorph S57

The nominal charges in K12Mg4Zn3Sn5F36 are K +1, Mg +2, Zn +2, Sn +2 and F -1.

Classical molecular dynamics of the melt in a learned interatomic potential, with diffusion from mean squared displacements and viscosity from the Green–Kubo relation. A melt has no memory of a polymorph, so this holds for the composition. The box holds 480 atoms for 82 ps, so the melt cannot part into two liquids or lose a gas as a real one might, and diffusion in so small a box is somewhat too slow. The nuclei are classical, and the potential has no explicit electrons.

A box of 480 atoms was melted at 1480 K and drawn out into a cube. Copies were run at 1.05, 1.2 and 1.35 times 1050 K, from which a slab of polymorph S57 showed signs of melting beside its melt in the runs on the crystal. The melting point may lie well below that. Each settled for 12 ps and was measured for 20 ps at zero pressure, and then ran for 50 ps at its mean volume with a weak thermostat. The time step was 2 fs.

A run is left out if it swelled to over 2.5 times the volume of the crystal at rest, as when something boils off, or if its volume drifted steadily by over 6% from the first three tenths of the measured stretch to the last three. So is any run hotter than one that swelled.

| T (K) | Volume over the crystal's | Drift (%) | Kept |
| --- | --- | --- | --- |
| 1100 | 1.52 ± 0.02 | -2.8 | yes |
| 1260 | 1.61 ± 0.02 | 2.7 | yes |
| 1420 | 1.71 ± 0.02 | 1.8 | yes |

## Density and heat capacity

The enthalpy is measured from the crystal at rest, whose volume is 14.64 Å³ per atom. Errors are from five blocks, and are doubled, since a melt's blocks are correlated. The density is 1.66054 × 34.001/V, where 34.001 is the mean atomic mass.

| T set (K) | T found (K) | Enthalpy (meV/atom) | V (Å³/atom) | Density (g/cm³) |
| --- | --- | --- | --- | --- |
| 1100 | 1100 | 413.1 ± 1.5 | 22.29 ± 0.32 | 2.533 ± 0.036 |
| 1260 | 1267 | 474.4 ± 5.7 | 23.52 ± 0.35 | 2.401 ± 0.035 |
| 1420 | 1411 | 525.6 ± 7.3 | 25.01 ± 0.29 | 2.257 ± 0.026 |

A melt that is still settling, or boiling, shows a drift. These are successive tenths of each measured stretch, as the enthalpy and V.

| Tenth | 1100 K | 1260 K | 1420 K |
| --- | --- | --- | --- |
| 1 | 411.4, 22.25 | 477.2, 23.04 | 516.1, 24.36 |
| 2 | 413.1, 22.68 | 475.8, 23.15 | 517.6, 24.74 |
| 3 | 421.1, 22.65 | 476.8, 23.52 | 520.8, 25.21 |
| 4 | 407.4, 22.66 | 470.0, 23.42 | 526.3, 24.89 |
| 5 | 414.0, 22.18 | 461.0, 23.24 | 543.2, 25.31 |
| 6 | 415.9, 22.76 | 471.7, 23.45 | 534.1, 25.00 |
| 7 | 407.3, 22.00 | 468.0, 23.78 | 530.6, 25.00 |
| 8 | 414.3, 22.16 | 476.1, 23.30 | 513.4, 24.76 |
| 9 | 415.0, 21.91 | 480.1, 23.75 | 527.3, 25.30 |
| 10 | 411.3, 21.62 | 487.5, 24.53 | 527.0, 25.56 |

A straight line's slope is Σ (T − T̄) y / Σ (T − T̄)², with the temperatures found, and its error is from the points' errors or their scatter, whichever is larger. With y = ln V the expansion is 17.89/48449 = 369 ± 60 × 10⁻⁶/K, and with y the enthalpy the heat capacity is 17540/48449 = 0.3620 meV/K per atom, or 4.20 ± 0.27 k.

## Structure

g(r) is the density of one element's atoms at a distance r from another's, over their mean density. It was gathered in steps of 0.05 Å, and is printed in steps of 0.1 Å from the first that isn't empty.

At 1100 K:

| r (Å) | F–F | F–Mg | F–K | F–Zn | F–Sn | Mg–Mg | Mg–K | Mg–Zn | Mg–Sn | K–K | K–Zn | K–Sn | Zn–Zn | Zn–Sn | Sn–Sn |
| --- | --- | --- | --- | --- | --- | --- | --- | --- | --- | --- | --- | --- | --- | --- | --- |
| 1.65 | 0 | 0.32 | 0 | 0.17 | 0 | 0 | 0 | 0 | 0 | 0 | 0 | 0 | 0 | 0 | 0 |
| 1.75 | 0 | 3.73 | 0 | 2.94 | 0.01 | 0 | 0 | 0 | 0 | 0 | 0 | 0 | 0 | 0 | 0 |
| 1.85 | 0 | 10.17 | 0 | 9.74 | 0.82 | 0 | 0 | 0 | 0 | 0 | 0 | 0 | 0 | 0 | 0 |
| 1.95 | 0 | 10.39 | 0 | 9.72 | 5.09 | 0 | 0 | 0 | 0 | 0 | 0 | 0 | 0 | 0 | 0 |
| 2.05 | 0 | 6.34 | 0.02 | 5.78 | 7.18 | 0 | 0 | 0 | 0 | 0 | 0 | 0 | 0 | 0 | 0 |
| 2.15 | 0.01 | 2.95 | 0.14 | 2.68 | 4.59 | 0 | 0 | 0 | 0 | 0 | 0 | 0 | 0 | 0 | 0 |
| 2.25 | 0.07 | 1.41 | 0.64 | 1.26 | 2.25 | 0 | 0 | 0 | 0 | 0 | 0 | 0 | 0 | 0 | 0 |
| 2.35 | 0.25 | 0.84 | 1.65 | 0.70 | 1.11 | 0.02 | 0 | 0 | 0 | 0 | 0 | 0 | 0 | 0 | 0 |
| 2.45 | 0.61 | 0.42 | 2.54 | 0.47 | 0.77 | 0 | 0 | 0 | 0 | 0 | 0 | 0 | 0.04 | 0 | 0 |
| 2.55 | 1.08 | 0.28 | 2.89 | 0.34 | 0.54 | 0.06 | 0 | 0.01 | 0 | 0 | 0 | 0 | 0.07 | 0.02 | 0 |
| 2.65 | 1.56 | 0.24 | 2.75 | 0.24 | 0.51 | 0.17 | 0 | 0.30 | 0 | 0 | 0.02 | 0 | 0.10 | 0 | 0 |
| 2.75 | 1.88 | 0.19 | 2.41 | 0.24 | 0.47 | 0.60 | 0.05 | 0.49 | 0 | 0.02 | 0.05 | 0 | 0.19 | 0.03 | 0 |
| 2.85 | 2.01 | 0.20 | 1.99 | 0.24 | 0.45 | 1.44 | 0.09 | 1.33 | 0 | 0.04 | 0.15 | 0.01 | 0.76 | 0.02 | 0 |
| 2.95 | 1.96 | 0.19 | 1.63 | 0.24 | 0.45 | 2.06 | 0.20 | 1.61 | 0.09 | 0.10 | 0.31 | 0.02 | 1.25 | 0.06 | 0 |
| 3.05 | 1.82 | 0.22 | 1.39 | 0.25 | 0.47 | 2.65 | 0.43 | 2.33 | 0.20 | 0.17 | 0.57 | 0.06 | 1.37 | 0.18 | 0.03 |
| 3.15 | 1.57 | 0.24 | 1.16 | 0.31 | 0.46 | 3.15 | 0.88 | 2.26 | 0.51 | 0.27 | 1.08 | 0.19 | 1.61 | 0.34 | 0.03 |
| 3.25 | 1.40 | 0.29 | 1.01 | 0.34 | 0.48 | 2.84 | 1.37 | 2.30 | 0.75 | 0.40 | 1.33 | 0.34 | 1.77 | 0.64 | 0.12 |
| 3.35 | 1.20 | 0.33 | 0.87 | 0.37 | 0.48 | 2.63 | 1.76 | 2.36 | 1.08 | 0.53 | 1.98 | 0.67 | 1.81 | 0.76 | 0.20 |
| 3.45 | 1.03 | 0.41 | 0.81 | 0.39 | 0.51 | 2.47 | 2.14 | 2.44 | 1.15 | 0.69 | 2.24 | 1.04 | 2.02 | 0.96 | 0.39 |
| 3.55 | 0.92 | 0.44 | 0.73 | 0.50 | 0.55 | 2.56 | 2.43 | 2.34 | 1.30 | 0.97 | 2.44 | 1.40 | 1.77 | 1.08 | 0.56 |
| 3.65 | 0.90 | 0.53 | 0.74 | 0.55 | 0.54 | 2.36 | 2.67 | 2.42 | 1.29 | 1.08 | 2.37 | 1.82 | 1.83 | 1.27 | 0.71 |
| 3.75 | 0.83 | 0.65 | 0.69 | 0.64 | 0.56 | 2.34 | 2.52 | 1.92 | 1.48 | 1.23 | 2.47 | 2.08 | 1.63 | 1.30 | 0.96 |
| 3.85 | 0.83 | 0.74 | 0.70 | 0.72 | 0.61 | 1.45 | 2.52 | 1.52 | 1.33 | 1.39 | 2.39 | 2.25 | 1.58 | 1.33 | 1.13 |
| 3.95 | 0.82 | 0.83 | 0.70 | 0.82 | 0.66 | 0.95 | 2.49 | 1.16 | 1.36 | 1.45 | 2.24 | 2.27 | 1.26 | 1.26 | 1.10 |
| 4.05 | 0.80 | 0.95 | 0.71 | 0.89 | 0.68 | 0.83 | 2.19 | 0.77 | 1.10 | 1.41 | 2.15 | 2.31 | 0.81 | 1.10 | 1.49 |
| 4.15 | 0.80 | 1.04 | 0.72 | 0.98 | 0.71 | 0.57 | 2.02 | 0.52 | 1.09 | 1.44 | 2.02 | 2.26 | 0.51 | 0.96 | 1.44 |
| 4.25 | 0.79 | 1.17 | 0.78 | 1.11 | 0.79 | 0.33 | 1.76 | 0.44 | 0.89 | 1.46 | 1.85 | 2.07 | 0.39 | 0.92 | 1.39 |
| 4.35 | 0.80 | 1.27 | 0.80 | 1.16 | 0.83 | 0.35 | 1.56 | 0.49 | 0.78 | 1.46 | 1.64 | 1.96 | 0.39 | 0.85 | 1.42 |
| 4.45 | 0.82 | 1.36 | 0.85 | 1.23 | 0.91 | 0.20 | 1.31 | 0.44 | 0.71 | 1.36 | 1.45 | 1.65 | 0.47 | 0.89 | 1.34 |
| 4.55 | 0.84 | 1.34 | 0.92 | 1.28 | 0.93 | 0.35 | 1.20 | 0.43 | 0.63 | 1.39 | 1.20 | 1.60 | 0.43 | 0.84 | 1.36 |
| 4.65 | 0.88 | 1.36 | 0.98 | 1.26 | 1.01 | 0.36 | 1.01 | 0.46 | 0.58 | 1.28 | 0.99 | 1.32 | 0.38 | 0.78 | 1.39 |
| 4.75 | 0.92 | 1.31 | 1.07 | 1.24 | 1.03 | 0.35 | 0.89 | 0.43 | 0.61 | 1.16 | 0.83 | 1.20 | 0.47 | 0.62 | 1.10 |
| 4.85 | 0.95 | 1.23 | 1.13 | 1.22 | 1.07 | 0.34 | 0.76 | 0.50 | 0.55 | 1.08 | 0.75 | 1.03 | 0.48 | 0.67 | 1.08 |
| 4.95 | 0.98 | 1.16 | 1.20 | 1.19 | 1.10 | 0.52 | 0.72 | 0.56 | 0.57 | 1.08 | 0.77 | 0.92 | 0.61 | 0.56 | 1.20 |
| 5.05 | 1.00 | 1.07 | 1.23 | 1.08 | 1.09 | 0.48 | 0.67 | 0.59 | 0.61 | 1.01 | 0.65 | 0.83 | 0.62 | 0.67 | 1.17 |
| 5.15 | 1.02 | 1.04 | 1.24 | 1.09 | 1.09 | 0.68 | 0.62 | 0.69 | 0.58 | 0.97 | 0.62 | 0.79 | 0.75 | 0.63 | 0.92 |
| 5.25 | 1.07 | 1.03 | 1.25 | 1.07 | 1.11 | 0.68 | 0.64 | 0.74 | 0.56 | 0.90 | 0.63 | 0.72 | 0.87 | 0.62 | 0.95 |
| 5.35 | 1.07 | 0.95 | 1.22 | 1.06 | 1.08 | 0.82 | 0.60 | 0.82 | 0.61 | 0.84 | 0.60 | 0.73 | 0.98 | 0.64 | 0.98 |
| 5.45 | 1.07 | 0.95 | 1.17 | 1.00 | 1.07 | 0.78 | 0.62 | 0.88 | 0.64 | 0.82 | 0.65 | 0.66 | 1.06 | 0.61 | 0.90 |
| 5.55 | 1.08 | 0.95 | 1.15 | 1.00 | 1.08 | 0.91 | 0.62 | 0.96 | 0.77 | 0.78 | 0.68 | 0.67 | 0.89 | 0.76 | 0.88 |
| 5.65 | 1.07 | 0.97 | 1.09 | 0.96 | 1.08 | 0.86 | 0.63 | 1.04 | 0.76 | 0.79 | 0.75 | 0.67 | 1.36 | 0.75 | 0.89 |
| 5.75 | 1.07 | 0.97 | 1.04 | 1.01 | 1.07 | 1.09 | 0.71 | 1.11 | 0.84 | 0.82 | 0.74 | 0.66 | 1.06 | 0.76 | 0.98 |
| 5.85 | 1.07 | 0.98 | 1.01 | 1.00 | 1.08 | 1.31 | 0.78 | 1.11 | 0.90 | 0.75 | 0.75 | 0.64 | 1.10 | 0.95 | 0.96 |
| 5.95 | 1.04 | 0.98 | 0.99 | 1.03 | 1.07 | 1.18 | 0.83 | 1.34 | 0.94 | 0.83 | 0.76 | 0.65 | 1.22 | 1.01 | 0.90 |

At 1260 K:

| r (Å) | F–F | F–Mg | F–K | F–Zn | F–Sn | Mg–Mg | Mg–K | Mg–Zn | Mg–Sn | K–K | K–Zn | K–Sn | Zn–Zn | Zn–Sn | Sn–Sn |
| --- | --- | --- | --- | --- | --- | --- | --- | --- | --- | --- | --- | --- | --- | --- | --- |
| 1.65 | 0 | 0.52 | 0 | 0.22 | 0 | 0 | 0 | 0 | 0 | 0 | 0 | 0 | 0 | 0 | 0 |
| 1.75 | 0 | 4.72 | 0 | 3.94 | 0.03 | 0 | 0 | 0 | 0 | 0 | 0 | 0 | 0 | 0 | 0 |
| 1.85 | 0 | 10.43 | 0 | 9.99 | 1.23 | 0 | 0 | 0 | 0 | 0 | 0 | 0 | 0 | 0 | 0 |
| 1.95 | 0 | 9.79 | 0 | 9.51 | 5.35 | 0 | 0 | 0 | 0 | 0 | 0 | 0 | 0 | 0 | 0 |
| 2.05 | 0 | 6.04 | 0.03 | 5.42 | 7.14 | 0 | 0 | 0 | 0 | 0 | 0 | 0 | 0 | 0 | 0 |
| 2.15 | 0.02 | 3.15 | 0.22 | 2.81 | 4.73 | 0 | 0 | 0 | 0 | 0 | 0 | 0 | 0 | 0 | 0 |
| 2.25 | 0.10 | 1.57 | 0.83 | 1.34 | 2.27 | 0 | 0 | 0 | 0 | 0 | 0 | 0 | 0 | 0 | 0 |
| 2.35 | 0.29 | 0.93 | 1.73 | 0.73 | 1.21 | 0 | 0 | 0 | 0 | 0 | 0 | 0 | 0 | 0 | 0 |
| 2.45 | 0.64 | 0.53 | 2.53 | 0.49 | 0.82 | 0.07 | 0 | 0 | 0 | 0 | 0.01 | 0 | 0 | 0 | 0 |
| 2.55 | 1.10 | 0.35 | 2.74 | 0.33 | 0.58 | 0.06 | 0 | 0.06 | 0 | 0 | 0 | 0 | 0.04 | 0.06 | 0 |
| 2.65 | 1.52 | 0.29 | 2.57 | 0.30 | 0.51 | 0.30 | 0.01 | 0.25 | 0.02 | 0 | 0.01 | 0 | 0.14 | 0 | 0 |
| 2.75 | 1.77 | 0.25 | 2.31 | 0.26 | 0.48 | 0.85 | 0.02 | 0.65 | 0.01 | 0.02 | 0.10 | 0 | 0.10 | 0.04 | 0 |
| 2.85 | 1.95 | 0.23 | 1.92 | 0.27 | 0.41 | 1.48 | 0.09 | 0.94 | 0.06 | 0.07 | 0.14 | 0.01 | 0.56 | 0.10 | 0 |
| 2.95 | 1.94 | 0.23 | 1.60 | 0.26 | 0.46 | 2.36 | 0.25 | 1.95 | 0.12 | 0.10 | 0.32 | 0.03 | 0.60 | 0.14 | 0.03 |
| 3.05 | 1.79 | 0.25 | 1.37 | 0.30 | 0.46 | 2.97 | 0.49 | 2.22 | 0.28 | 0.17 | 0.73 | 0.09 | 0.96 | 0.22 | 0.03 |
| 3.15 | 1.63 | 0.27 | 1.13 | 0.29 | 0.44 | 3.10 | 0.88 | 2.35 | 0.43 | 0.24 | 1.10 | 0.23 | 1.13 | 0.37 | 0.07 |
| 3.25 | 1.37 | 0.29 | 0.99 | 0.34 | 0.48 | 2.74 | 1.24 | 2.48 | 0.79 | 0.42 | 1.48 | 0.45 | 1.32 | 0.74 | 0.14 |
| 3.35 | 1.26 | 0.33 | 0.90 | 0.41 | 0.49 | 2.46 | 1.62 | 2.38 | 1.08 | 0.58 | 1.76 | 0.71 | 1.29 | 0.76 | 0.14 |
| 3.45 | 1.08 | 0.48 | 0.83 | 0.44 | 0.51 | 2.91 | 2.01 | 2.39 | 1.15 | 0.71 | 2.17 | 1.06 | 1.05 | 1.04 | 0.30 |
| 3.55 | 0.99 | 0.49 | 0.78 | 0.49 | 0.53 | 2.78 | 2.33 | 2.17 | 1.19 | 0.93 | 2.40 | 1.49 | 1.17 | 1.10 | 0.55 |
| 3.65 | 0.92 | 0.58 | 0.76 | 0.53 | 0.56 | 2.51 | 2.31 | 2.30 | 1.29 | 1.02 | 2.56 | 1.75 | 1.07 | 1.21 | 0.67 |
| 3.75 | 0.87 | 0.67 | 0.74 | 0.61 | 0.55 | 2.46 | 2.20 | 2.05 | 1.42 | 1.10 | 2.48 | 1.98 | 1.10 | 1.34 | 0.91 |
| 3.85 | 0.83 | 0.78 | 0.72 | 0.66 | 0.59 | 2.09 | 2.27 | 1.50 | 1.33 | 1.23 | 2.47 | 2.15 | 0.89 | 1.26 | 0.96 |
| 3.95 | 0.79 | 0.87 | 0.74 | 0.76 | 0.64 | 1.34 | 2.24 | 1.21 | 1.32 | 1.31 | 2.46 | 2.26 | 0.77 | 1.18 | 1.11 |
| 4.05 | 0.80 | 0.98 | 0.74 | 0.80 | 0.66 | 0.97 | 2.07 | 0.84 | 1.24 | 1.36 | 2.29 | 2.18 | 0.52 | 1.07 | 1.18 |
| 4.15 | 0.80 | 1.10 | 0.76 | 0.94 | 0.76 | 0.68 | 1.93 | 0.65 | 1.11 | 1.46 | 2.00 | 2.11 | 0.39 | 1.13 | 1.27 |
| 4.25 | 0.80 | 1.17 | 0.77 | 1.01 | 0.79 | 0.49 | 1.82 | 0.60 | 0.92 | 1.38 | 1.81 | 2.14 | 0.51 | 0.93 | 1.24 |
| 4.35 | 0.81 | 1.23 | 0.82 | 1.11 | 0.85 | 0.42 | 1.55 | 0.48 | 0.86 | 1.34 | 1.61 | 1.93 | 0.34 | 0.82 | 1.41 |
| 4.45 | 0.83 | 1.34 | 0.88 | 1.15 | 0.89 | 0.45 | 1.35 | 0.42 | 0.87 | 1.38 | 1.45 | 1.77 | 0.52 | 0.79 | 1.22 |
| 4.55 | 0.85 | 1.33 | 0.94 | 1.20 | 0.99 | 0.39 | 1.22 | 0.43 | 0.72 | 1.29 | 1.25 | 1.57 | 0.36 | 0.85 | 1.19 |
| 4.65 | 0.88 | 1.33 | 0.99 | 1.19 | 1.02 | 0.32 | 1.07 | 0.47 | 0.66 | 1.23 | 1.11 | 1.46 | 0.42 | 0.69 | 0.98 |
| 4.75 | 0.91 | 1.29 | 1.05 | 1.19 | 1.04 | 0.39 | 0.90 | 0.52 | 0.60 | 1.16 | 0.99 | 1.24 | 0.56 | 0.78 | 1.16 |
| 4.85 | 0.94 | 1.21 | 1.12 | 1.15 | 1.05 | 0.42 | 0.84 | 0.55 | 0.71 | 1.12 | 0.84 | 1.09 | 0.49 | 0.68 | 0.95 |
| 4.95 | 0.95 | 1.18 | 1.17 | 1.16 | 1.09 | 0.44 | 0.71 | 0.57 | 0.70 | 1.11 | 0.76 | 0.95 | 0.48 | 0.71 | 1.02 |
| 5.05 | 1.01 | 1.09 | 1.20 | 1.12 | 1.09 | 0.58 | 0.69 | 0.61 | 0.72 | 1.07 | 0.74 | 0.88 | 0.52 | 0.72 | 0.91 |
| 5.15 | 1.03 | 1.05 | 1.23 | 1.01 | 1.09 | 0.57 | 0.68 | 0.67 | 0.70 | 0.98 | 0.67 | 0.85 | 0.61 | 0.78 | 0.97 |
| 5.25 | 1.03 | 0.98 | 1.22 | 1.04 | 1.08 | 0.64 | 0.60 | 0.76 | 0.67 | 0.94 | 0.69 | 0.77 | 0.61 | 0.77 | 0.88 |
| 5.35 | 1.05 | 0.99 | 1.20 | 1.03 | 1.10 | 0.72 | 0.65 | 0.84 | 0.72 | 0.92 | 0.66 | 0.74 | 0.63 | 0.72 | 0.94 |
| 5.45 | 1.05 | 0.96 | 1.16 | 1.02 | 1.10 | 0.85 | 0.64 | 0.83 | 0.80 | 0.84 | 0.64 | 0.74 | 0.75 | 0.82 | 0.91 |
| 5.55 | 1.06 | 0.94 | 1.14 | 1.02 | 1.08 | 0.99 | 0.64 | 1.01 | 0.83 | 0.84 | 0.68 | 0.66 | 0.82 | 0.85 | 0.89 |
| 5.65 | 1.07 | 0.96 | 1.09 | 1.04 | 1.10 | 0.94 | 0.67 | 0.96 | 0.92 | 0.84 | 0.64 | 0.72 | 0.89 | 0.83 | 0.86 |
| 5.75 | 1.08 | 0.93 | 1.05 | 1.01 | 1.08 | 1.02 | 0.73 | 1.01 | 0.87 | 0.81 | 0.65 | 0.71 | 0.96 | 0.86 | 0.84 |
| 5.85 | 1.06 | 0.95 | 1.01 | 1.03 | 1.09 | 1.10 | 0.71 | 1.11 | 0.85 | 0.79 | 0.72 | 0.72 | 0.96 | 1.00 | 0.88 |
| 5.95 | 1.04 | 0.96 | 1.00 | 1.01 | 1.06 | 1.16 | 0.83 | 1.19 | 0.96 | 0.81 | 0.73 | 0.70 | 1.12 | 0.96 | 0.80 |

At 1420 K:

| r (Å) | F–F | F–Mg | F–K | F–Zn | F–Sn | Mg–Mg | Mg–K | Mg–Zn | Mg–Sn | K–K | K–Zn | K–Sn | Zn–Zn | Zn–Sn | Sn–Sn |
| --- | --- | --- | --- | --- | --- | --- | --- | --- | --- | --- | --- | --- | --- | --- | --- |
| 1.55 | 0 | 0.03 | 0 | 0 | 0 | 0 | 0 | 0 | 0 | 0 | 0 | 0 | 0 | 0 | 0 |
| 1.65 | 0 | 0.77 | 0 | 0.43 | 0 | 0 | 0 | 0 | 0 | 0 | 0 | 0 | 0 | 0 | 0 |
| 1.75 | 0 | 5.53 | 0 | 4.11 | 0.06 | 0 | 0 | 0 | 0 | 0 | 0 | 0 | 0 | 0 | 0 |
| 1.85 | 0 | 11.11 | 0 | 10.15 | 1.43 | 0 | 0 | 0 | 0 | 0 | 0 | 0 | 0 | 0 | 0 |
| 1.95 | 0 | 9.80 | 0 | 9.64 | 5.52 | 0 | 0 | 0 | 0 | 0 | 0 | 0 | 0 | 0 | 0 |
| 2.05 | 0 | 5.69 | 0.05 | 5.92 | 7.14 | 0 | 0 | 0 | 0 | 0 | 0 | 0 | 0 | 0 | 0 |
| 2.15 | 0.03 | 2.98 | 0.31 | 2.99 | 4.82 | 0 | 0 | 0 | 0 | 0 | 0 | 0 | 0 | 0 | 0 |
| 2.25 | 0.11 | 1.59 | 0.96 | 1.48 | 2.60 | 0 | 0 | 0 | 0 | 0 | 0 | 0 | 0 | 0 | 0 |
| 2.35 | 0.33 | 0.75 | 1.85 | 0.88 | 1.47 | 0 | 0 | 0.02 | 0 | 0 | 0 | 0 | 0 | 0 | 0 |
| 2.45 | 0.69 | 0.52 | 2.52 | 0.55 | 0.88 | 0.07 | 0 | 0.03 | 0 | 0 | 0 | 0 | 0 | 0 | 0 |
| 2.55 | 1.06 | 0.37 | 2.67 | 0.35 | 0.66 | 0.07 | 0 | 0.03 | 0 | 0 | 0.01 | 0 | 0.04 | 0.04 | 0 |
| 2.65 | 1.46 | 0.27 | 2.55 | 0.30 | 0.58 | 0.30 | 0.02 | 0.21 | 0 | 0.01 | 0.01 | 0 | 0.19 | 0.06 | 0 |
| 2.75 | 1.74 | 0.27 | 2.23 | 0.26 | 0.53 | 0.69 | 0.06 | 0.45 | 0.01 | 0.02 | 0.09 | 0 | 0.32 | 0.05 | 0 |
| 2.85 | 1.90 | 0.26 | 1.87 | 0.25 | 0.48 | 1.17 | 0.18 | 1.05 | 0.07 | 0.05 | 0.26 | 0.01 | 0.68 | 0.08 | 0.01 |
| 2.95 | 1.91 | 0.28 | 1.59 | 0.26 | 0.46 | 1.95 | 0.32 | 1.69 | 0.20 | 0.11 | 0.42 | 0.03 | 0.85 | 0.17 | 0.03 |
| 3.05 | 1.82 | 0.28 | 1.34 | 0.29 | 0.47 | 2.58 | 0.53 | 2.00 | 0.28 | 0.21 | 0.71 | 0.12 | 1.17 | 0.27 | 0.04 |
| 3.15 | 1.64 | 0.28 | 1.19 | 0.31 | 0.45 | 2.36 | 0.88 | 2.21 | 0.52 | 0.26 | 1.17 | 0.20 | 1.34 | 0.42 | 0.14 |
| 3.25 | 1.45 | 0.30 | 1.01 | 0.33 | 0.47 | 2.18 | 1.27 | 2.31 | 0.75 | 0.41 | 1.31 | 0.48 | 1.33 | 0.55 | 0.14 |
| 3.35 | 1.27 | 0.39 | 0.93 | 0.39 | 0.50 | 2.20 | 1.64 | 2.29 | 0.88 | 0.58 | 1.76 | 0.69 | 1.77 | 0.95 | 0.32 |
| 3.45 | 1.16 | 0.42 | 0.85 | 0.46 | 0.48 | 2.43 | 2.02 | 2.42 | 1.09 | 0.70 | 1.89 | 1.00 | 1.68 | 0.95 | 0.39 |
| 3.55 | 1.02 | 0.48 | 0.81 | 0.48 | 0.50 | 2.70 | 2.24 | 2.23 | 1.36 | 0.80 | 2.32 | 1.43 | 1.73 | 1.10 | 0.49 |
| 3.65 | 0.91 | 0.58 | 0.75 | 0.52 | 0.54 | 2.29 | 2.37 | 2.30 | 1.57 | 1.02 | 2.26 | 1.78 | 1.67 | 1.16 | 0.66 |
| 3.75 | 0.85 | 0.60 | 0.75 | 0.67 | 0.56 | 2.01 | 2.40 | 2.13 | 1.33 | 1.06 | 2.37 | 1.91 | 1.51 | 1.42 | 0.91 |
| 3.85 | 0.82 | 0.71 | 0.73 | 0.72 | 0.62 | 1.53 | 2.36 | 1.87 | 1.42 | 1.19 | 2.32 | 1.93 | 1.39 | 1.46 | 0.98 |
| 3.95 | 0.83 | 0.80 | 0.73 | 0.74 | 0.63 | 1.26 | 2.23 | 1.46 | 1.37 | 1.25 | 2.35 | 2.13 | 0.97 | 1.25 | 1.28 |
| 4.05 | 0.79 | 0.92 | 0.77 | 0.88 | 0.67 | 0.73 | 2.21 | 0.99 | 1.11 | 1.31 | 2.19 | 2.11 | 1.05 | 1.17 | 1.22 |
| 4.15 | 0.79 | 1.01 | 0.77 | 0.93 | 0.73 | 0.56 | 2.02 | 0.65 | 1.10 | 1.35 | 1.97 | 2.10 | 0.62 | 0.97 | 1.37 |
| 4.25 | 0.80 | 1.09 | 0.81 | 1.06 | 0.79 | 0.54 | 1.84 | 0.58 | 0.92 | 1.34 | 1.89 | 2.01 | 0.78 | 0.93 | 1.44 |
| 4.35 | 0.81 | 1.19 | 0.84 | 1.12 | 0.85 | 0.41 | 1.56 | 0.50 | 0.83 | 1.32 | 1.59 | 1.93 | 0.52 | 0.88 | 1.34 |
| 4.45 | 0.84 | 1.24 | 0.87 | 1.20 | 0.89 | 0.44 | 1.35 | 0.41 | 0.74 | 1.32 | 1.47 | 1.77 | 0.44 | 0.83 | 1.32 |
| 4.55 | 0.86 | 1.25 | 0.94 | 1.19 | 0.96 | 0.46 | 1.22 | 0.41 | 0.74 | 1.29 | 1.24 | 1.54 | 0.53 | 0.72 | 1.24 |
| 4.65 | 0.88 | 1.25 | 0.97 | 1.23 | 1.01 | 0.46 | 1.04 | 0.54 | 0.68 | 1.32 | 1.14 | 1.36 | 0.41 | 0.69 | 0.98 |
| 4.75 | 0.90 | 1.19 | 1.04 | 1.18 | 1.01 | 0.41 | 0.91 | 0.43 | 0.65 | 1.18 | 1.02 | 1.27 | 0.54 | 0.67 | 1.17 |
| 4.85 | 0.94 | 1.22 | 1.11 | 1.18 | 1.05 | 0.55 | 0.84 | 0.42 | 0.72 | 1.21 | 0.85 | 1.15 | 0.64 | 0.70 | 1.00 |
| 4.95 | 0.96 | 1.14 | 1.14 | 1.14 | 1.05 | 0.47 | 0.81 | 0.49 | 0.67 | 1.07 | 0.84 | 1.02 | 0.57 | 0.66 | 0.97 |
| 5.05 | 0.99 | 1.09 | 1.21 | 1.12 | 1.07 | 0.51 | 0.69 | 0.58 | 0.71 | 1.05 | 0.76 | 0.99 | 0.63 | 0.68 | 0.89 |
| 5.15 | 1.01 | 1.05 | 1.21 | 1.13 | 1.08 | 0.66 | 0.70 | 0.60 | 0.68 | 1.03 | 0.71 | 0.91 | 0.66 | 0.70 | 0.94 |
| 5.25 | 1.02 | 1.05 | 1.21 | 1.04 | 1.06 | 0.63 | 0.70 | 0.60 | 0.70 | 0.96 | 0.64 | 0.82 | 0.80 | 0.75 | 0.89 |
| 5.35 | 1.03 | 0.99 | 1.21 | 1.01 | 1.10 | 0.64 | 0.69 | 0.75 | 0.73 | 0.95 | 0.63 | 0.80 | 0.75 | 0.75 | 0.95 |
| 5.45 | 1.04 | 0.99 | 1.17 | 1.02 | 1.07 | 0.70 | 0.64 | 0.80 | 0.74 | 0.90 | 0.67 | 0.76 | 0.92 | 0.71 | 0.83 |
| 5.55 | 1.04 | 0.97 | 1.12 | 0.99 | 1.07 | 0.77 | 0.68 | 0.75 | 0.84 | 0.85 | 0.70 | 0.71 | 0.84 | 0.76 | 0.74 |
| 5.65 | 1.06 | 0.96 | 1.09 | 1.01 | 1.07 | 0.83 | 0.69 | 0.96 | 0.81 | 0.87 | 0.73 | 0.74 | 1.02 | 0.88 | 0.86 |
| 5.75 | 1.07 | 0.95 | 1.05 | 0.98 | 1.06 | 1.01 | 0.74 | 1.01 | 0.86 | 0.82 | 0.72 | 0.71 | 0.94 | 0.83 | 0.82 |
| 5.85 | 1.04 | 0.98 | 1.02 | 1.01 | 1.06 | 0.98 | 0.78 | 1.03 | 1.00 | 0.88 | 0.67 | 0.72 | 1.05 | 0.94 | 0.85 |
| 5.95 | 1.03 | 0.97 | 0.99 | 1.02 | 1.06 | 1.11 | 0.76 | 1.16 | 1.00 | 0.85 | 0.80 | 0.74 | 1.13 | 0.88 | 0.90 |

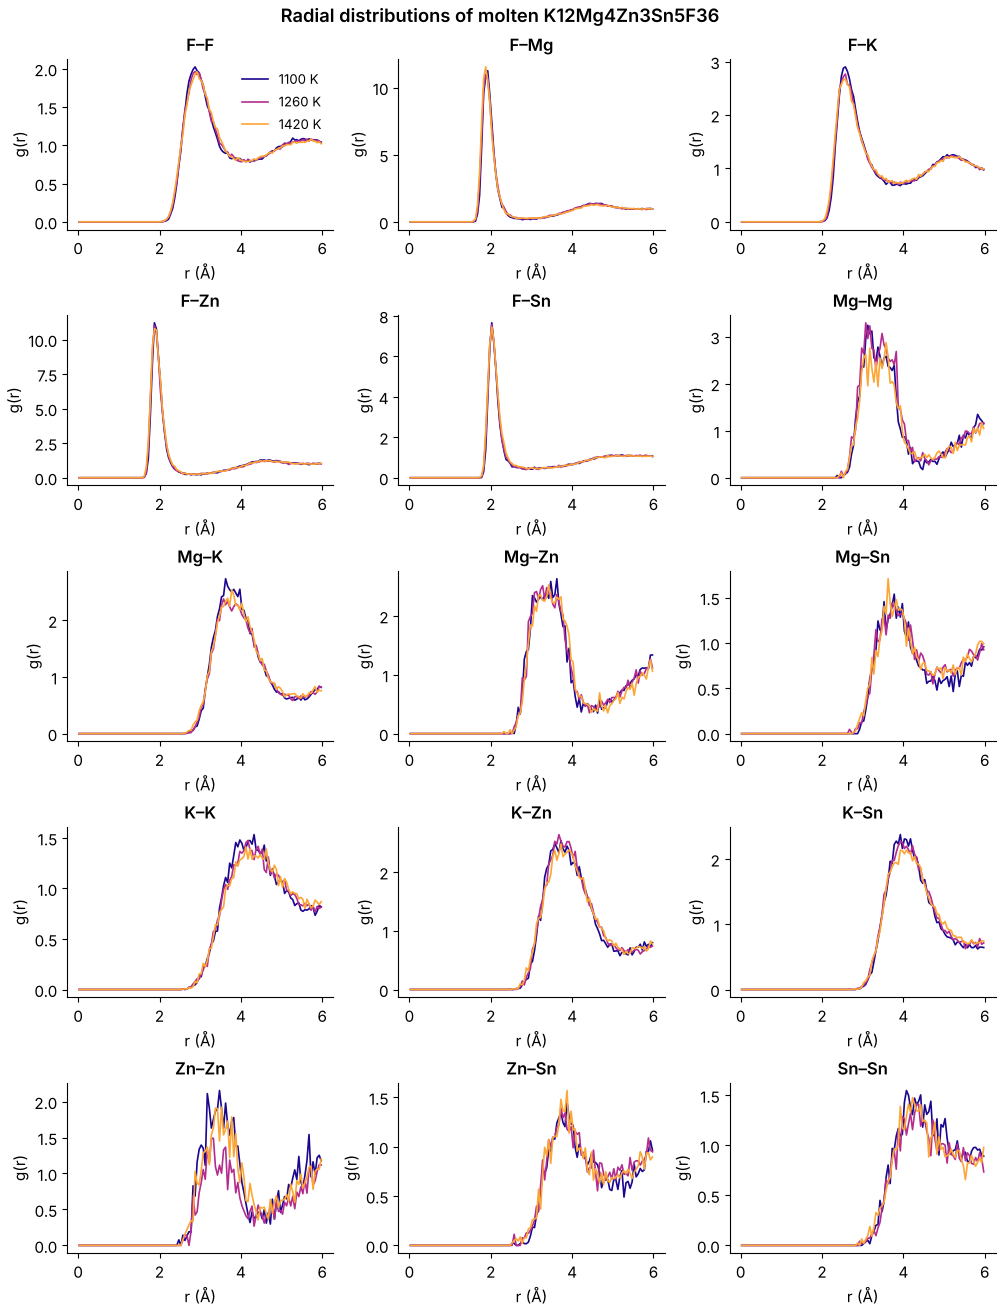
The radial distribution of each pair of elements in molten K12Mg4Zn3Sn5F36, at 1100, 1260 and 1420 K.

The number of neighbours is the integral of 4πr²ρ g(r) out to the minimum after the first peak, on the finer steps. A peak under 0.8 doesn't count, and a pair is left out unless g(r), smoothed, then falls to under 1 and under 0.6 of the peak within the range gathered.

| T (K) | Pair | Peak (Å) | Height | Minimum (Å) | Of the second round the first | Of the first round the second |
| --- | --- | --- | --- | --- | --- | --- |
| 1100 | F–F | 2.88 | 2.0 | 4.25 | 8.07 | 8.07 |
| 1260 | F–F | 2.88 | 2.0 | 4.05 | 6.80 | 6.80 |
| 1420 | F–F | 2.93 | 2.0 | 4.15 | 6.85 | 6.85 |
| 1100 | F–Mg | 1.93 | 11.3 | 2.85 | 0.55 | 4.97 |
| 1260 | F–Mg | 1.88 | 11.0 | 2.90 | 0.55 | 4.91 |
| 1420 | F–Mg | 1.88 | 11.5 | 2.90 | 0.52 | 4.70 |
| 1100 | F–K | 2.58 | 2.9 | 3.85 | 2.29 | 6.88 |
| 1260 | F–K | 2.58 | 2.8 | 3.90 | 2.23 | 6.68 |
| 1420 | F–K | 2.58 | 2.7 | 3.90 | 2.11 | 6.33 |
| 1100 | F–Zn | 1.88 | 11.2 | 2.95 | 0.39 | 4.67 |
| 1260 | F–Zn | 1.88 | 11.0 | 2.80 | 0.37 | 4.45 |
| 1420 | F–Zn | 1.88 | 10.8 | 2.85 | 0.37 | 4.42 |
| 1100 | F–Sn | 2.02 | 7.7 | 3.00 | 0.54 | 3.85 |
| 1260 | F–Sn | 2.02 | 7.6 | 2.90 | 0.51 | 3.65 |
| 1420 | F–Sn | 2.02 | 7.4 | 3.15 | 0.55 | 3.97 |
| 1100 | Mg–Mg | 3.12 | 3.2 | 4.50 | 1.33 | 1.33 |
| 1260 | Mg–Mg | 3.08 | 3.3 | 4.65 | 1.46 | 1.46 |
| 1100 | Mg–K | 3.62 | 2.7 | 5.40 | 6.56 | 2.19 |
| 1260 | Mg–K | 3.58 | 2.4 | 5.30 | 5.83 | 1.94 |
| 1420 | Mg–K | 3.78 | 2.5 | 5.50 | 6.03 | 2.01 |
| 1100 | Mg–Zn | 3.62 | 2.6 | 4.55 | 0.95 | 1.26 |
| 1260 | Mg–Zn | 3.28 | 2.5 | 4.45 | 0.89 | 1.19 |
| 1420 | Mg–Zn | 3.43 | 2.5 | 4.55 | 0.87 | 1.16 |
| 1100 | Mg–Sn | 3.78 | 1.5 | 4.85 | 1.24 | 0.99 |
| 1260 | Mg–Sn | 3.73 | 1.4 | 4.75 | 1.16 | 0.93 |
| 1420 | Mg–Sn | 3.62 | 1.7 | 4.75 | 1.09 | 0.88 |
| 1100 | K–K | 4.33 | 1.5 | 5.85 | 6.63 | 6.63 |
| 1260 | K–K | 4.17 | 1.5 | 5.85 | 6.26 | 6.26 |
| 1100 | K–Zn | 3.73 | 2.5 | 5.30 | 1.60 | 6.39 |
| 1260 | K–Zn | 3.68 | 2.6 | 5.70 | 1.78 | 7.13 |
| 1420 | K–Zn | 3.73 | 2.5 | 5.35 | 1.47 | 5.90 |
| 1100 | K–Sn | 3.93 | 2.4 | 5.85 | 3.11 | 7.47 |
| 1260 | K–Sn | 3.93 | 2.3 | 5.55 | 2.71 | 6.51 |
| 1420 | K–Sn | 4.08 | 2.1 | 5.80 | 2.79 | 6.70 |
| 1100 | Zn–Zn | 3.48 | 2.2 | 4.65 | 0.80 | 0.80 |
| 1260 | Zn–Zn | 3.33 | 1.5 | 4.60 | 0.51 | 0.51 |
| 1420 | Zn–Zn | 3.53 | 1.9 | 4.45 | 0.63 | 0.63 |
| 1100 | Zn–Sn | 3.88 | 1.5 | 5.00 | 1.33 | 0.80 |
| 1260 | Zn–Sn | 3.73 | 1.4 | 4.90 | 1.22 | 0.73 |
| 1420 | Zn–Sn | 3.88 | 1.6 | 4.95 | 1.19 | 0.71 |
| 1420 | Sn–Sn | 4.23 | 1.5 | 5.55 | 1.88 | 1.88 |

## Diffusion

The mean squared displacement of F, in Å²:

| Time (ps) | 1100 K | 1260 K | 1420 K |
| --- | --- | --- | --- |
| 0.1 | 0.54 | 0.64 | 0.74 |
| 0.2 | 1.10 | 1.35 | 1.60 |
| 0.3 | 1.62 | 2.02 | 2.45 |
| 0.4 | 2.09 | 2.64 | 3.24 |
| 0.7 | 3.29 | 4.32 | 5.40 |
| 1.2 | 4.99 | 6.75 | 8.62 |
| 1.9 | 7.12 | 9.87 | 12.77 |
| 3.1 | 10.54 | 14.80 | 19.41 |
| 5.0 | 15.69 | 22.03 | 29.42 |
| 7.5 | 22.05 | 31.37 | 42.17 |
| 10.0 | 28.33 | 40.28 | 54.68 |
| 12.5 | 34.21 | 49.59 | 66.86 |
| 15.0 | 40.29 | 58.22 | 78.85 |
| 17.5 | 45.91 | 67.31 | 91.42 |
| 20.0 | 51.51 | 76.06 | 104.03 |

The mean squared displacement of Mg, in Å²:

| Time (ps) | 1100 K | 1260 K | 1420 K |
| --- | --- | --- | --- |
| 0.1 | 0.25 | 0.30 | 0.35 |
| 0.2 | 0.49 | 0.61 | 0.76 |
| 0.3 | 0.72 | 0.93 | 1.17 |
| 0.4 | 0.93 | 1.23 | 1.58 |
| 0.7 | 1.49 | 2.10 | 2.74 |
| 1.2 | 2.31 | 3.47 | 4.59 |
| 1.9 | 3.41 | 5.32 | 7.15 |
| 3.1 | 5.26 | 8.45 | 11.46 |
| 5.0 | 8.18 | 13.35 | 18.17 |
| 7.5 | 11.75 | 20.19 | 26.57 |
| 10.0 | 15.26 | 26.91 | 34.09 |
| 12.5 | 18.66 | 34.23 | 41.33 |
| 15.0 | 22.14 | 40.91 | 48.19 |
| 17.5 | 25.99 | 47.84 | 55.80 |
| 20.0 | 28.91 | 53.94 | 62.55 |

The mean squared displacement of K, in Å²:

| Time (ps) | 1100 K | 1260 K | 1420 K |
| --- | --- | --- | --- |
| 0.1 | 0.48 | 0.56 | 0.64 |
| 0.2 | 1.06 | 1.30 | 1.52 |
| 0.3 | 1.50 | 1.89 | 2.28 |
| 0.4 | 1.89 | 2.44 | 2.99 |
| 0.7 | 2.92 | 3.97 | 4.99 |
| 1.2 | 4.46 | 6.38 | 8.12 |
| 1.9 | 6.54 | 9.72 | 12.41 |
| 3.1 | 10.04 | 15.43 | 19.53 |
| 5.0 | 15.23 | 24.00 | 30.34 |
| 7.5 | 21.80 | 35.78 | 44.60 |
| 10.0 | 28.18 | 47.76 | 57.69 |
| 12.5 | 34.89 | 60.05 | 71.92 |
| 15.0 | 41.10 | 71.81 | 85.32 |
| 17.5 | 46.89 | 82.53 | 99.45 |
| 20.0 | 51.76 | 92.82 | 112.91 |

The mean squared displacement of Zn, in Å²:

| Time (ps) | 1100 K | 1260 K | 1420 K |
| --- | --- | --- | --- |
| 0.1 | 0.22 | 0.26 | 0.29 |
| 0.2 | 0.51 | 0.61 | 0.71 |
| 0.3 | 0.79 | 0.97 | 1.15 |
| 0.4 | 1.03 | 1.30 | 1.59 |
| 0.7 | 1.67 | 2.17 | 2.85 |
| 1.2 | 2.55 | 3.50 | 4.90 |
| 1.9 | 3.67 | 5.32 | 7.75 |
| 3.1 | 5.60 | 8.19 | 12.54 |
| 5.0 | 8.52 | 12.87 | 19.89 |
| 7.5 | 11.86 | 19.21 | 29.22 |
| 10.0 | 15.52 | 25.04 | 37.49 |
| 12.5 | 18.82 | 31.45 | 45.74 |
| 15.0 | 22.14 | 38.10 | 53.19 |
| 17.5 | 25.40 | 43.63 | 63.46 |
| 20.0 | 29.89 | 50.13 | 75.40 |

The mean squared displacement of Sn, in Å²:

| Time (ps) | 1100 K | 1260 K | 1420 K |
| --- | --- | --- | --- |
| 0.1 | 0.17 | 0.20 | 0.22 |
| 0.2 | 0.50 | 0.60 | 0.67 |
| 0.3 | 0.88 | 1.07 | 1.21 |
| 0.4 | 1.23 | 1.55 | 1.77 |
| 0.7 | 2.11 | 2.84 | 3.38 |
| 1.2 | 3.32 | 4.66 | 5.83 |
| 1.9 | 4.90 | 7.05 | 9.05 |
| 3.1 | 7.54 | 11.03 | 14.16 |
| 5.0 | 11.60 | 16.86 | 21.98 |
| 7.5 | 16.65 | 24.20 | 31.85 |
| 10.0 | 21.34 | 31.43 | 41.26 |
| 12.5 | 26.17 | 39.62 | 50.94 |
| 15.0 | 31.54 | 46.28 | 61.05 |
| 17.5 | 35.57 | 54.63 | 71.19 |
| 20.0 | 39.22 | 62.07 | 84.01 |

D is a sixth of the slope between a tenth and four tenths of the run, with an error from resampling the atoms. The table has it in 10⁻⁵ cm²/s, which is a tenth of an Å²/ps.

| Element | 1100 K | 1260 K | 1420 K |
| --- | --- | --- | --- |
| F | 3.98 ± 0.18 | 6.00 ± 0.22 | 8.25 ± 0.31 |
| Mg | 2.32 ± 0.25 | 4.55 ± 0.50 | 4.90 ± 0.42 |
| K | 4.11 ± 0.30 | 7.71 ± 0.42 | 9.17 ± 0.67 |
| Zn | 2.33 ± 0.34 | 4.14 ± 0.42 | 5.97 ± 0.68 |
| Sn | 3.12 ± 0.31 | 5.03 ± 0.46 | 6.78 ± 0.60 |

## Ionic conductivity

If the ions moved independently with their nominal charges, σ would be Σ N q² D / (V kT), which is 16.02 S/cm when q is in e, D in Å²/ps, V in Å³ and kT in eV. At 1100 K that is 16.02 × (288 × 1² × 0.3981 + 32 × 2² × 0.2322 + 96 × 1² × 0.4112 + 24 × 2² × 0.2329 + 40 × 2² × 0.3117)/(10699 × 0.0948) = 4.05 S/cm. Ions that are bound in a complex move together and carry less. So the second value uses the growth of the squared total dipole, Σ q r, between 1 and 3 ps, in the place of 6 t Σ N q² D. Its error is from five blocks.

| T (K) | Independent (S/cm) | Dipole's growth over 6 t V (e²/Å ps) | Together (S/cm) |
| --- | --- | --- | --- |
| 1100 | 4.05 ± 0.14 | 1.04e-2 ± 2.18e-3 | 1.76 ± 0.37 |
| 1260 | 5.56 ± 0.17 | 1.22e-2 ± 3.28e-3 | 1.80 ± 0.48 |
| 1420 | 6.04 ± 0.18 | 1.37e-2 ± 2.60e-3 | 1.80 ± 0.34 |

## Viscosity

The viscosity is V/kT times the integral of a shear stress's correlation with itself. Five independent shear stresses were followed, each in two halves of the run, and the error is the standard error of those ten. The table has the integral in mPa s against its upper limit.

| Limit (ps) | 1100 K | 1260 K | 1420 K |
| --- | --- | --- | --- |
| 0.2 | 0.88 ± 0.04 | 0.73 ± 0.03 | 0.65 ± 0.03 |
| 0.4 | 1.10 ± 0.06 | 0.89 ± 0.07 | 0.76 ± 0.06 |
| 0.6 | 1.16 ± 0.08 | 1.01 ± 0.09 | 0.82 ± 0.09 |
| 0.8 | 1.22 ± 0.10 | 1.08 ± 0.11 | 0.86 ± 0.11 |
| 1.0 | 1.27 ± 0.12 | 1.07 ± 0.14 | 0.88 ± 0.13 |
| 1.2 | 1.25 ± 0.17 | 1.09 ± 0.16 | 0.83 ± 0.16 |
| 1.4 | 1.26 ± 0.18 | 1.11 ± 0.17 | 0.79 ± 0.19 |
| 1.6 | 1.24 ± 0.19 | 1.11 ± 0.20 | 0.78 ± 0.21 |
| 1.8 | 1.26 ± 0.19 | 1.11 ± 0.24 | 0.81 ± 0.23 |
| 2.0 | 1.27 ± 0.20 | 1.15 ± 0.27 | 0.83 ± 0.24 |
| 2.2 | 1.33 ± 0.21 | 1.20 ± 0.30 | 0.84 ± 0.26 |
| 2.4 | 1.37 ± 0.24 | 1.18 ± 0.32 | 0.86 ± 0.27 |
| 2.6 | 1.40 ± 0.26 | 1.22 ± 0.34 | 0.89 ± 0.30 |
| 2.8 | 1.40 ± 0.28 | 1.15 ± 0.38 | 0.90 ± 0.31 |
| 3.0 | 1.39 ± 0.27 | 1.11 ± 0.41 | 0.92 ± 0.31 |
| 3.2 | 1.36 ± 0.28 | 1.12 ± 0.42 | 0.95 ± 0.31 |
| 3.4 | 1.32 ± 0.29 | 1.14 ± 0.45 | 0.93 ± 0.31 |
| 3.6 | 1.36 ± 0.30 | 1.21 ± 0.45 | 0.96 ± 0.31 |
| 3.8 | 1.39 ± 0.29 | 1.22 ± 0.44 | 0.99 ± 0.32 |
| 4.0 | 1.37 ± 0.31 | 1.28 ± 0.45 | 0.99 ± 0.34 |

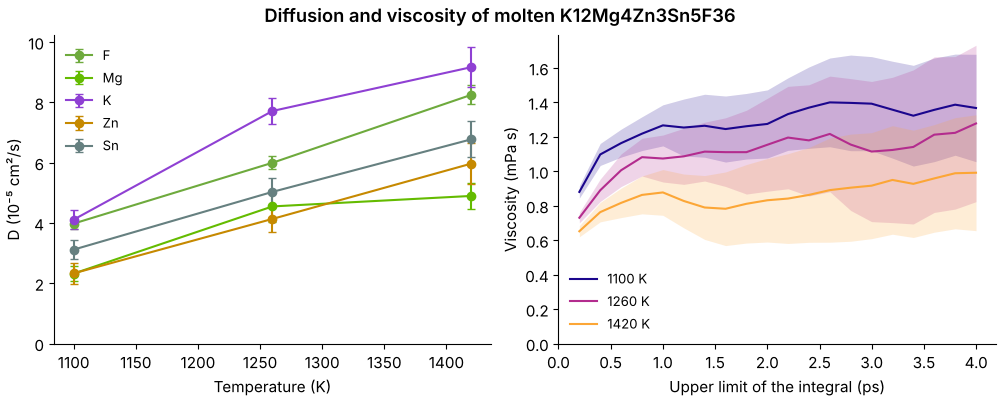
Each element's diffusion coefficient in molten K12Mg4Zn3Sn5F36 against temperature (left), and the Green–Kubo integral of its shear stress with its standard error (right). Its noise grows with the limit, so a viscosity is read from the first stretch that rises by under 15%, if there is one, and leaves out any later drift.

Noise grows with the limit, so the value taken is the mean over the first stretch, from 0.6, 1, 1.4 or 2 ps to twice that, in which the integral rises by under 15%. Half that stretch's change is added to its error in quadrature. Failing such a stretch the last is used, and gives only a lower limit if the rise is larger than the error. At 1100 K it is 1.23 ± 0.12 mPa s, from 0.6 to 1.2 ps. At 1260 K it is 1.06 ± 0.13 mPa s, from 0.6 to 1.2 ps. At 1420 K it is 0.85 ± 0.12 mPa s, from 0.6 to 1.2 ps.
